# The electronic structure of Er3Bi8Sb, state by state (part 1 of 2)

Er3Bi8Sb is treated as an alloy, with no charges. A search with a learned interatomic potential found its low states, of which a few were chosen to stand for the rest. The states were relaxed in DFT (VASP 6.6.1, r²SCAN+rVV10, PAW, a cutoff of 600 eV, no spin-orbit coupling and no U), keeping their symmetry. They were picked by the potential's energies, as the lowest states of the close polymorphs and of some unlike ones, with samples of the orderings, so some low states are left out. The relaxations used a coarser k-mesh than the final energies and bands. The 4f electrons of Er were held in the core. A structure is given by its space group, its conventional cell in Å and degrees, and one atom of each site, with its Wyckoff position and fractional coordinates. Wave vectors and meshes refer to the primitive cell that was calculated, which isn't always the one printed. An atom's neighbours are those within 1.2 times the distance of its nearest, with each distance scaled by the two atoms' covalent radii, and any within the sum of those radii.

F1-1, one ordering of polymorph F1, has 24 atoms in the cell that was calculated.
Its relaxation, from the learned potential's structure, with the volume in Å³/atom, the pressure in GPa, the largest force in eV/Å and the energy in meV/atom above the last step's:
30.129 +0.46 0.249 +3.44
30.735 -0.57 0.237 +2.33
30.594 +0.08 0.067 -0.65
30.614 +0.04 0.089 -0.90
30.651 -0.02 0.169 -1.75
30.693 0.00 0.167 -2.63
30.814 -0.03 0.163 -3.31
30.838 -0.09 0.096 -3.71
30.858 -0.01 0.080 -4.02
30.879 +0.03 0.045 -4.08
30.883 -0.02 0.026 -4.10
30.883 -0.06 0.134 +0.59
30.269 +0.81 0.135 +1.74
30.758 +0.01 0.035 +0.05
30.758 +0.02 0.121 -3.11
31.377 -0.82 0.129 -2.17
30.826 +0.04 0.095 -3.90
30.863 -0.01 0.028 -4.09
30.863 -0.05 0.131 +0.57
30.249 +0.84 0.141 +1.84
30.755 +0.02 0.036 +0.06
30.759 0.00 0.017 0.00
Relaxed:
Cm; a 33.701, b 4.251, c 10.386, α 90.0, β 97.1, γ 90.0
Er 2a 0.469 0.000 0.014
Er 2a 0.086 0.500 0.269
Er 2a 0.107 0.000 0.798
Er 2a 0.211 0.000 0.638
Er 2a 0.189 0.500 0.109
Er 2a 0.327 0.000 0.892
Bi 2a 0.114 0.000 0.497
Bi 2a 0.059 0.500 0.951
Bi 2a 0.471 0.000 0.366
Bi 2a 0.385 0.000 0.199
Bi 2a 0.004 0.000 0.795
Bi 2a 0.013 0.000 0.208
Bi 2a 0.056 0.500 0.583
Bi 2a 0.411 0.000 0.712
Bi 2a 0.394 0.500 0.427
Bi 2a 0.326 0.000 0.541
Bi 2a 0.240 0.000 0.324
Bi 2a 0.283 0.500 0.699
Bi 2a 0.293 0.500 0.112
Bi 2a 0.398 0.500 0.939
Bi 2a 0.238 0.000 0.956
Bi 2a 0.182 0.500 0.409
Sb 2a 0.124 0.000 0.106
Sb 2a 0.173 0.500 0.800
Er has 10 or 12 neighbours at 3.06–4.25 Å (uncounted ones from 4.11); Bi has 5 to 8 neighbours at 3.09–4.13 Å (uncounted ones from 3.32, among them Sb); Sb has 5 neighbours at 3.06–3.19 Å.

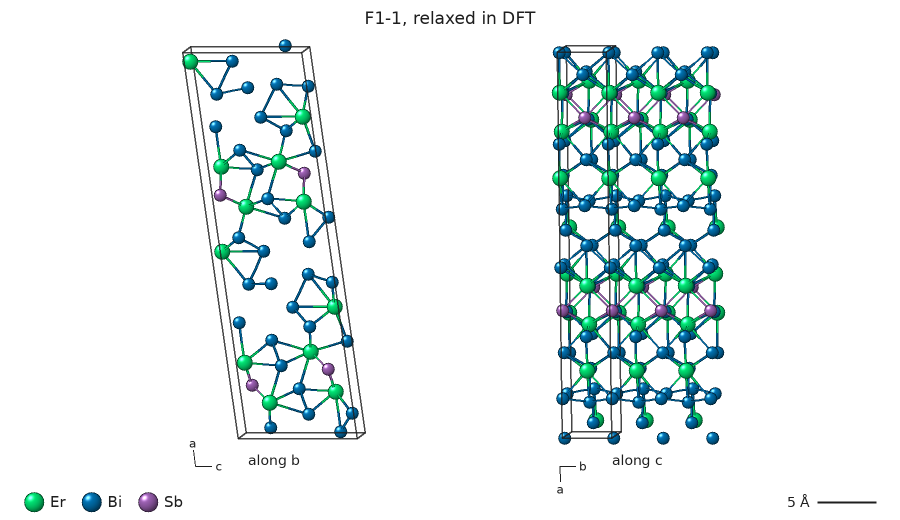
F1-1, relaxed in DFT, seen along b (left) and along c (right), with its conventional cell outlined.

Volume 30.76 Å³/atom. Energy 0.0 meV/atom above DFT's lowest, where the learned potential had 0.0 above its own lowest of these.
On the final k-mesh, 8×4×2, the largest force is 0.019 eV/Å.
It is a metal, with 0.232 states per eV and atom at the Fermi level, whose weight in the atoms' spheres is 54% Bi p, 21% Er d, 7% Sb p, 7% Bi s and 5% Er p.
The relaxation and the bands in r²SCAN+rVV10 took 21184 s on 16 CPU cores (AMD EPYC), not counting earlier runs of it.
The bands nearest the Fermi level, in eV from it:
Γ: -1.05 -0.61 -0.55 -0.46 -0.40 -0.35 -0.29 -0.02 0.18 0.31 0.41 0.47 0.84 0.87 1.12 1.14
C: -1.78 -1.68 -1.55 -1.33 -1.29 -1.23 -1.17 -0.77 -0.66 -0.48 -0.29 -0.18 0.20 0.32 0.58 0.88
C_2: -1.78 -1.68 -1.55 -1.33 -1.29 -1.23 -1.17 -0.77 -0.66 -0.48 -0.29 -0.18 0.20 0.32 0.58 0.88
Y_2: -0.92 -0.87 -0.68 -0.64 -0.32 -0.28 -0.27 0.03 0.26 0.35 0.49 0.57 0.64 0.90 0.92 1.00
M_2: -1.16 -1.02 -0.99 -0.73 -0.54 -0.49 -0.41 -0.40 0.19 0.56 0.82 0.83 0.88 1.00 1.02 1.04
D: -1.86 -1.74 -1.59 -1.44 -1.19 -1.07 -0.99 -0.91 -0.60 -0.43 0.53 0.58 0.71 0.76 0.82 1.03
D_2: -1.86 -1.74 -1.59 -1.44 -1.19 -1.07 -0.99 -0.91 -0.60 -0.43 0.53 0.58 0.71 0.76 0.82 1.03
A: -1.16 -1.12 -0.84 -0.70 -0.59 -0.51 -0.35 -0.33 0.14 0.22 0.68 0.74 0.79 1.07 1.16 1.23
L_2: -1.92 -1.65 -1.64 -1.42 -1.26 -1.07 -1.02 -0.80 -0.65 -0.39 0.50 0.61 0.70 0.76 0.82 1.00
V_2: -1.81 -1.65 -1.62 -1.38 -1.26 -1.12 -1.08 -0.91 -0.67 -0.43 -0.35 -0.06 -0.01 0.40 0.67 0.85
0.1 of the way from Γ to C: -1.01 -0.83 -0.72 -0.55 -0.40 -0.39 -0.11 0.01 0.08 0.33 0.56 0.60 0.73 0.90 1.10 1.16
0.2 of the way from Γ to C: -1.11 -1.01 -0.82 -0.64 -0.58 -0.37 -0.21 0.04 0.10 0.21 0.56 0.65 0.88 1.00 1.02 1.20
0.3 of the way from Γ to C: -1.24 -1.10 -0.89 -0.88 -0.71 -0.52 -0.31 -0.09 -0.04 0.02 0.64 0.70 0.91 1.08 1.14 1.24
0.4 of the way from Γ to C: -1.31 -1.21 -1.12 -1.11 -0.81 -0.64 -0.44 -0.29 -0.25 -0.22 0.69 0.72 0.94 1.06 1.13 1.17
0.5 of the way from Γ to C: -1.42 -1.29 -1.23 -1.13 -0.97 -0.78 -0.67 -0.53 -0.45 -0.32 0.41 0.62 0.95 0.97 1.16 1.30
0.6 of the way from Γ to C: -1.58 -1.36 -1.30 -1.16 -1.11 -1.00 -0.81 -0.71 -0.59 -0.37 0.01 0.46 0.81 1.01 1.18 1.22
0.7 of the way from Γ to C: -1.69 -1.49 -1.35 -1.32 -1.20 -1.12 -0.85 -0.82 -0.70 -0.39 -0.35 0.36 0.49 0.79 1.03 1.10
0.8 of the way from Γ to C: -1.75 -1.63 -1.50 -1.39 -1.21 -1.10 -0.98 -0.90 -0.68 -0.55 -0.38 0.17 0.31 0.37 0.92 1.03
0.9 of the way from Γ to C: -1.78 -1.67 -1.58 -1.36 -1.28 -1.16 -1.09 -0.88 -0.63 -0.57 -0.34 0.00 0.07 0.30 0.74 0.96
0.1 of the way from C_2 to Y_2: -1.74 -1.70 -1.55 -1.39 -1.27 -1.20 -1.10 -0.71 -0.63 -0.39 -0.22 -0.09 0.33 0.44 0.54 0.84
0.2 of the way from C_2 to Y_2: -1.73 -1.62 -1.53 -1.39 -1.25 -1.23 -1.03 -0.63 -0.54 -0.24 -0.20 0.07 0.44 0.58 0.70 0.84
0.3 of the way from C_2 to Y_2: -1.63 -1.53 -1.47 -1.32 -1.27 -1.12 -0.99 -0.51 -0.45 -0.23 -0.14 0.31 0.59 0.68 0.86 0.95
0.4 of the way from C_2 to Y_2: -1.50 -1.42 -1.34 -1.29 -1.06 -0.95 -0.94 -0.50 -0.40 -0.29 0.16 0.49 0.70 0.82 0.90 1.27
0.5 of the way from C_2 to Y_2: -1.41 -1.24 -1.16 -1.13 -0.95 -0.74 -0.68 -0.52 -0.41 -0.33 0.51 0.64 0.72 0.97 0.99 1.44
0.6 of the way from C_2 to Y_2: -1.29 -1.22 -0.93 -0.89 -0.78 -0.53 -0.45 -0.44 -0.35 -0.31 0.59 0.79 0.86 1.11 1.17 1.18
0.7 of the way from C_2 to Y_2: -1.15 -1.07 -0.87 -0.81 -0.51 -0.47 -0.43 -0.19 -0.16 -0.10 0.54 0.90 0.94 0.97 1.17 1.26
0.8 of the way from C_2 to Y_2: -0.99 -0.90 -0.83 -0.72 -0.43 -0.31 -0.30 -0.06 -0.04 0.12 0.53 0.77 0.88 0.94 1.07 1.08
0.9 of the way from C_2 to Y_2: -0.93 -0.88 -0.80 -0.47 -0.45 -0.28 -0.21 0.06 0.15 0.18 0.48 0.59 0.81 0.86 0.95 1.21
0.1 of the way from Y_2 to Γ: -0.95 -0.83 -0.69 -0.64 -0.32 -0.28 -0.27 0.02 0.27 0.35 0.47 0.59 0.64 0.90 0.92 1.01
0.2 of the way from Y_2 to Γ: -0.99 -0.78 -0.70 -0.63 -0.32 -0.28 -0.27 0.02 0.27 0.36 0.44 0.62 0.63 0.90 0.91 1.02
0.3 of the way from Y_2 to Γ: -1.01 -0.74 -0.70 -0.62 -0.32 -0.28 -0.27 0.01 0.27 0.36 0.40 0.60 0.67 0.89 0.92 1.04
0.4 of the way from Y_2 to Γ: -1.01 -0.76 -0.66 -0.61 -0.33 -0.29 -0.26 -0.01 0.27 0.35 0.39 0.58 0.72 0.88 0.93 1.06
0.5 of the way from Y_2 to Γ: -1.01 -0.77 -0.61 -0.59 -0.34 -0.29 -0.27 -0.02 0.26 0.33 0.40 0.55 0.76 0.87 0.96 1.08
0.6 of the way from Y_2 to Γ: -1.01 -0.76 -0.58 -0.56 -0.35 -0.29 -0.28 -0.03 0.24 0.31 0.40 0.53 0.79 0.86 0.99 1.10
0.7 of the way from Y_2 to Γ: -1.03 -0.72 -0.57 -0.52 -0.36 -0.30 -0.29 -0.03 0.22 0.31 0.41 0.51 0.82 0.85 1.03 1.11
0.8 of the way from Y_2 to Γ: -1.04 -0.68 -0.56 -0.48 -0.37 -0.33 -0.29 -0.03 0.20 0.31 0.41 0.49 0.84 0.85 1.07 1.13
0.9 of the way from Y_2 to Γ: -1.05 -0.63 -0.55 -0.46 -0.39 -0.35 -0.29 -0.02 0.18 0.31 0.41 0.48 0.84 0.86 1.10 1.13
0.1 of the way from Γ to M_2: -1.06 -0.65 -0.55 -0.46 -0.42 -0.35 -0.30 -0.04 0.17 0.36 0.42 0.48 0.82 0.85 1.11 1.14
0.2 of the way from Γ to M_2: -1.08 -0.73 -0.58 -0.49 -0.43 -0.34 -0.30 -0.08 0.14 0.43 0.49 0.51 0.72 0.89 1.06 1.15
0.3 of the way from Γ to M_2: -1.08 -0.82 -0.62 -0.59 -0.43 -0.33 -0.31 -0.09 0.09 0.46 0.54 0.56 0.68 0.94 1.00 1.10
0.4 of the way from Γ to M_2: -1.02 -0.89 -0.70 -0.68 -0.44 -0.34 -0.32 -0.10 0.04 0.42 0.57 0.58 0.75 0.94 1.00 1.08
0.5 of the way from Γ to M_2: -1.00 -0.88 -0.81 -0.74 -0.45 -0.36 -0.33 -0.15 0.07 0.35 0.61 0.62 0.77 0.90 1.05 1.15
0.6 of the way from Γ to M_2: -1.06 -0.85 -0.82 -0.81 -0.48 -0.41 -0.34 -0.23 0.15 0.32 0.66 0.66 0.78 0.88 1.08 1.24
0.7 of the way from Γ to M_2: -1.11 -0.87 -0.84 -0.80 -0.52 -0.46 -0.36 -0.29 0.20 0.37 0.66 0.71 0.82 0.87 1.09 1.29
0.8 of the way from Γ to M_2: -1.08 -0.93 -0.90 -0.77 -0.54 -0.49 -0.38 -0.34 0.20 0.48 0.67 0.76 0.88 0.89 1.06 1.25
0.9 of the way from Γ to M_2: -1.04 -1.02 -0.97 -0.74 -0.54 -0.49 -0.40 -0.38 0.19 0.55 0.74 0.81 0.88 0.96 1.03 1.14
0.1 of the way from M_2 to D: -1.26 -0.94 -0.89 -0.74 -0.55 -0.46 -0.40 -0.26 0.02 0.44 0.62 0.68 0.80 0.87 1.08 1.08
0.2 of the way from M_2 to D: -1.23 -0.87 -0.80 -0.70 -0.69 -0.49 -0.41 -0.37 -0.18 0.12 0.46 0.50 0.58 0.96 1.01 1.08
0.3 of the way from M_2 to D: -1.15 -1.05 -0.95 -0.79 -0.66 -0.62 -0.50 -0.48 -0.36 -0.29 0.08 0.38 0.73 0.85 0.98 1.04
0.4 of the way from M_2 to D: -1.23 -1.12 -0.96 -0.93 -0.80 -0.69 -0.64 -0.60 -0.50 -0.42 -0.24 0.24 0.77 0.81 1.02 1.05
0.5 of the way from M_2 to D: -1.54 -1.30 -1.11 -1.01 -0.95 -0.90 -0.83 -0.67 -0.57 -0.43 -0.22 0.27 0.69 0.75 1.05 1.19
0.6 of the way from M_2 to D: -1.61 -1.58 -1.26 -1.23 -1.15 -0.95 -0.92 -0.74 -0.64 -0.51 0.03 0.37 0.62 0.76 1.05 1.22
0.7 of the way from M_2 to D: -1.72 -1.55 -1.50 -1.39 -1.23 -1.02 -0.92 -0.80 -0.64 -0.59 0.30 0.47 0.59 0.75 1.10 1.21
0.8 of the way from M_2 to D: -1.76 -1.60 -1.51 -1.42 -1.28 -1.10 -0.93 -0.82 -0.70 -0.61 0.51 0.55 0.64 0.70 1.06 1.11
0.9 of the way from M_2 to D: -1.81 -1.64 -1.57 -1.39 -1.25 -1.06 -0.99 -0.88 -0.70 -0.53 0.54 0.59 0.69 0.75 0.92 1.07
0.1 of the way from D_2 to A: -1.85 -1.73 -1.59 -1.46 -1.19 -1.16 -1.03 -0.73 -0.49 -0.35 0.53 0.54 0.64 0.73 0.82 1.02
0.2 of the way from D_2 to A: -1.76 -1.69 -1.57 -1.41 -1.21 -1.16 -1.04 -0.64 -0.43 -0.35 0.42 0.50 0.57 0.76 0.92 1.01
0.3 of the way from D_2 to A: -1.70 -1.67 -1.49 -1.36 -1.18 -1.08 -1.01 -0.64 -0.43 -0.38 0.25 0.34 0.56 0.81 1.00 1.11
0.4 of the way from D_2 to A: -1.58 -1.51 -1.33 -1.28 -1.08 -0.97 -0.91 -0.69 -0.55 -0.34 0.04 0.20 0.56 0.83 1.02 1.12
0.5 of the way from D_2 to A: -1.35 -1.33 -1.17 -1.08 -0.95 -0.90 -0.75 -0.69 -0.66 -0.28 -0.16 0.16 0.55 0.77 1.05 1.09
0.6 of the way from D_2 to A: -1.13 -1.05 -1.02 -0.97 -0.89 -0.79 -0.78 -0.61 -0.43 -0.35 -0.09 0.27 0.60 0.71 1.00 1.03
0.7 of the way from D_2 to A: -1.13 -1.03 -1.01 -0.93 -0.80 -0.72 -0.58 -0.43 -0.35 -0.17 0.15 0.45 0.71 0.83 0.90 0.95
0.8 of the way from D_2 to A: -1.15 -1.10 -0.86 -0.74 -0.70 -0.65 -0.45 -0.31 -0.25 0.10 0.47 0.64 0.76 0.88 0.94 1.09
0.9 of the way from D_2 to A: -1.15 -1.11 -0.80 -0.70 -0.67 -0.45 -0.36 -0.34 -0.03 0.20 0.68 0.74 0.84 0.99 1.03 1.20
0.1 of the way from A to Γ: -1.14 -1.10 -0.85 -0.70 -0.58 -0.50 -0.35 -0.31 0.07 0.29 0.67 0.73 0.81 1.01 1.15 1.24
0.2 of the way from A to Γ: -1.11 -1.03 -0.87 -0.70 -0.54 -0.48 -0.35 -0.27 -0.02 0.39 0.64 0.70 0.84 0.91 1.13 1.25
0.3 of the way from A to Γ: -1.10 -0.97 -0.86 -0.69 -0.48 -0.45 -0.35 -0.22 -0.08 0.46 0.64 0.67 0.81 0.87 1.09 1.23
0.4 of the way from A to Γ: -1.12 -0.94 -0.80 -0.68 -0.42 -0.41 -0.34 -0.21 -0.06 0.46 0.64 0.66 0.75 0.91 1.04 1.15
0.5 of the way from A to Γ: -1.15 -0.91 -0.72 -0.66 -0.39 -0.37 -0.31 -0.23 0.00 0.45 0.60 0.62 0.81 0.95 0.99 1.02
0.6 of the way from A to Γ: -1.13 -0.89 -0.65 -0.63 -0.37 -0.35 -0.27 -0.21 0.06 0.45 0.57 0.58 0.83 0.93 0.96 1.01
0.7 of the way from A to Γ: -1.08 -0.84 -0.60 -0.57 -0.38 -0.33 -0.23 -0.22 0.12 0.44 0.53 0.58 0.73 0.89 1.03 1.05
0.8 of the way from A to Γ: -1.05 -0.76 -0.57 -0.51 -0.38 -0.31 -0.27 -0.16 0.16 0.41 0.50 0.50 0.75 0.86 1.09 1.10
0.9 of the way from A to Γ: -1.05 -0.66 -0.55 -0.47 -0.39 -0.33 -0.30 -0.07 0.18 0.35 0.42 0.48 0.83 0.84 1.12 1.12
0.1 of the way from L_2 to Γ: -1.81 -1.64 -1.64 -1.41 -1.26 -1.12 -1.06 -0.77 -0.62 -0.39 0.43 0.59 0.68 0.74 0.82 1.05
0.2 of the way from L_2 to Γ: -1.72 -1.65 -1.59 -1.41 -1.29 -1.12 -1.10 -0.75 -0.60 -0.45 0.08 0.58 0.70 0.76 0.94 1.10
0.3 of the way from L_2 to Γ: -1.62 -1.55 -1.47 -1.40 -1.28 -1.07 -1.01 -0.83 -0.64 -0.42 -0.30 0.59 0.69 0.84 1.10 1.21
0.4 of the way from L_2 to Γ: -1.50 -1.41 -1.35 -1.25 -1.21 -1.03 -0.94 -0.81 -0.61 -0.40 -0.31 0.59 0.68 0.86 1.15 1.31
0.5 of the way from L_2 to Γ: -1.40 -1.21 -1.19 -1.11 -0.99 -0.91 -0.85 -0.66 -0.47 -0.27 0.03 0.58 0.75 0.85 1.12 1.26
0.6 of the way from L_2 to Γ: -1.37 -1.18 -1.02 -0.83 -0.79 -0.72 -0.56 -0.42 -0.30 -0.19 0.51 0.66 0.82 0.88 1.02 1.17
0.7 of the way from L_2 to Γ: -1.24 -0.99 -0.90 -0.76 -0.67 -0.52 -0.32 -0.18 -0.09 -0.01 0.55 0.69 0.86 0.97 1.02 1.10
0.8 of the way from L_2 to Γ: -1.04 -0.94 -0.82 -0.63 -0.59 -0.35 -0.23 0.00 0.08 0.18 0.48 0.61 0.86 0.96 1.04 1.20
0.9 of the way from L_2 to Γ: -1.01 -0.82 -0.72 -0.55 -0.41 -0.37 -0.12 -0.01 0.07 0.33 0.54 0.59 0.74 0.91 1.09 1.16
0.1 of the way from Γ to V_2: -1.01 -0.83 -0.71 -0.55 -0.40 -0.38 -0.12 0.01 0.09 0.33 0.56 0.59 0.72 0.90 1.09 1.16
0.2 of the way from Γ to V_2: -1.11 -0.99 -0.82 -0.64 -0.57 -0.37 -0.20 0.03 0.11 0.22 0.55 0.66 0.87 1.00 1.02 1.20
0.3 of the way from Γ to V_2: -1.25 -1.07 -0.91 -0.82 -0.70 -0.51 -0.31 -0.09 -0.04 0.03 0.62 0.70 0.91 1.07 1.15 1.23
0.4 of the way from Γ to V_2: -1.28 -1.22 -1.09 -1.03 -0.81 -0.66 -0.44 -0.29 -0.25 -0.18 0.68 0.71 0.94 1.05 1.10 1.25
0.5 of the way from Γ to V_2: -1.41 -1.31 -1.19 -1.08 -0.98 -0.84 -0.61 -0.54 -0.43 -0.29 0.44 0.63 0.87 0.97 1.17 1.35
0.6 of the way from Γ to V_2: -1.58 -1.39 -1.36 -1.20 -1.07 -0.94 -0.81 -0.70 -0.55 -0.35 0.08 0.48 0.77 0.91 1.21 1.27
0.7 of the way from Γ to V_2: -1.63 -1.51 -1.47 -1.35 -1.24 -0.95 -0.90 -0.75 -0.64 -0.41 -0.23 0.34 0.54 0.86 0.89 1.10
0.8 of the way from Γ to V_2: -1.71 -1.63 -1.52 -1.41 -1.30 -1.06 -0.98 -0.75 -0.64 -0.49 -0.34 0.11 0.35 0.55 0.80 1.01
0.9 of the way from Γ to V_2: -1.80 -1.67 -1.60 -1.36 -1.29 -1.14 -1.06 -0.83 -0.64 -0.46 -0.36 -0.07 0.13 0.44 0.69 0.92
The density of states per eV and atom, smeared by 0.1 eV, against the energy in eV from the Fermi level. An orbital's share counts only what lies in the atoms' spheres. Energies with no states are left out. Columns: total, Sb p, Er p, Er d, Bi p.
-5.4: 0.01 0.00 0.00 0.00 0.00
-5.2: 0.03 0.00 0.00 0.00 0.01
-5.0: 0.10 0.00 0.00 0.00 0.03
-4.8: 0.29 0.01 0.01 0.01 0.09
-4.6: 0.50 0.02 0.01 0.02 0.14
-4.4: 0.57 0.03 0.02 0.02 0.16
-4.2: 0.52 0.02 0.02 0.02 0.15
-4.0: 0.47 0.02 0.02 0.02 0.15
-3.8: 0.51 0.02 0.02 0.02 0.17
-3.6: 0.56 0.02 0.03 0.02 0.18
-3.4: 0.65 0.02 0.03 0.03 0.21
-3.2: 0.63 0.02 0.03 0.03 0.21
-3.0: 0.60 0.02 0.04 0.03 0.19
-2.8: 0.67 0.02 0.04 0.04 0.22
-2.6: 0.71 0.03 0.05 0.05 0.23
-2.4: 0.69 0.03 0.05 0.05 0.22
-2.2: 0.79 0.04 0.05 0.07 0.26
-2.0: 0.82 0.05 0.05 0.09 0.25
-1.8: 0.77 0.05 0.04 0.10 0.23
-1.6: 0.74 0.05 0.04 0.11 0.21
-1.4: 0.71 0.04 0.03 0.10 0.21
-1.2: 0.76 0.05 0.03 0.11 0.23
-1.0: 0.66 0.04 0.02 0.10 0.20
-0.8: 0.55 0.03 0.02 0.08 0.17
-0.6: 0.61 0.03 0.02 0.09 0.20
-0.4: 0.57 0.03 0.02 0.08 0.18
-0.2: 0.35 0.02 0.01 0.05 0.12
0.0: 0.22 0.01 0.01 0.03 0.07
0.2: 0.19 0.01 0.00 0.03 0.06
0.4: 0.28 0.00 0.01 0.05 0.09
0.6: 0.50 0.01 0.01 0.10 0.15
0.8: 0.52 0.01 0.01 0.10 0.16
1.0: 0.60 0.01 0.01 0.12 0.19
1.2: 0.49 0.00 0.01 0.10 0.15
1.4: 0.46 0.01 0.01 0.09 0.14
1.6: 0.59 0.01 0.01 0.14 0.16
1.8: 0.70 0.01 0.02 0.19 0.18
2.0: 0.64 0.01 0.02 0.19 0.15
2.2: 0.77 0.01 0.02 0.25 0.16
2.4: 0.78 0.01 0.02 0.28 0.15
2.6: 0.86 0.01 0.02 0.33 0.15
2.8: 0.95 0.01 0.03 0.37 0.16
3.0: 0.94 0.01 0.03 0.40 0.15
3.2: 0.95 0.01 0.03 0.41 0.15
3.4: 0.97 0.01 0.03 0.42 0.16
3.6: 1.01 0.01 0.03 0.44 0.17
3.8: 1.05 0.01 0.04 0.46 0.18
4.0: 1.05 0.01 0.04 0.47 0.18
4.2: 1.01 0.01 0.04 0.42 0.20
4.4: 0.92 0.01 0.04 0.36 0.19
4.6: 0.84 0.01 0.04 0.32 0.17
4.8: 0.78 0.01 0.05 0.28 0.14
5.0: 0.71 0.01 0.05 0.24 0.12
5.2: 0.62 0.01 0.05 0.20 0.10
5.4: 0.60 0.02 0.04 0.19 0.11
5.6: 0.65 0.02 0.05 0.21 0.11

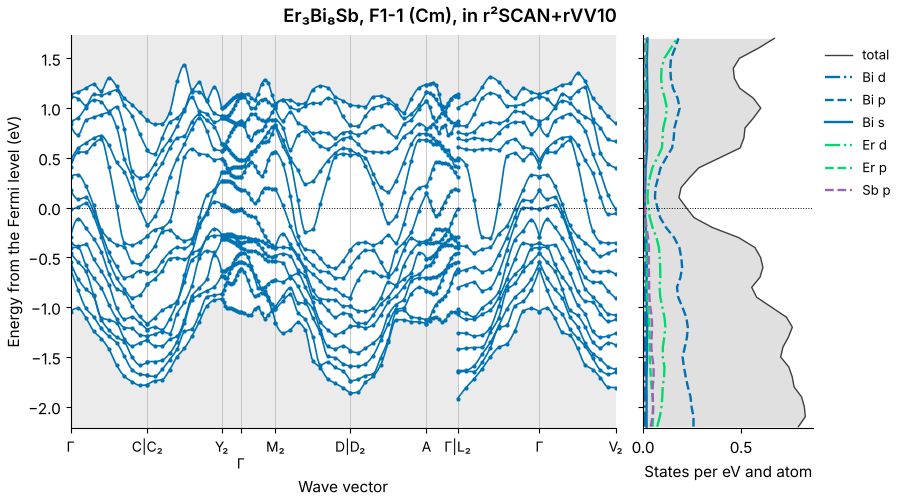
Bands and density of states of F1-1, in its cell of 24 atoms. It is a metal. Dots are calculated levels and lines join them in order of energy; only 16 bands round the Fermi level were kept, and any others lie in the grey areas.

F1-134, an ordering of polymorph F1, has 48 atoms in the cell that was calculated.
Its relaxation, from the learned potential's structure, with the volume in Å³/atom, the pressure in GPa, the largest force in eV/Å and the energy in meV/atom above the last step's:
30.125 +0.42 0.491 +8.07
30.731 -0.61 0.502 +7.33
30.634 -0.23 0.218 +1.16
30.530 +0.13 0.062 +0.35
30.585 +0.02 0.022 0.00
Relaxed:
P1; a 8.485, b 11.164, c 17.003, α 93.9, β 97.1, γ 112.2
Er 0.236 0.011 0.935
Er 0.423 0.267 0.170
Er 0.458 0.793 0.209
Er 0.426 0.637 0.422
Er 0.397 0.111 0.382
Er 0.614 0.892 0.657
Er 0.745 0.013 0.938
Er 0.927 0.263 0.169
Er 0.942 0.796 0.210
Er 0.921 0.636 0.422
Er 0.904 0.108 0.381
Er 0.105 0.892 0.658
Bi 0.304 0.495 0.228
Bi 0.420 0.365 0.940
Bi 0.287 0.198 0.770
Bi 0.895 0.795 0.007
Bi 0.112 0.208 0.026
Bi 0.567 0.578 0.111
Bi 0.563 0.705 0.821
Bi 0.673 0.447 0.795
Bi 0.430 0.538 0.651
Bi 0.282 0.325 0.481
Bi 0.740 0.696 0.566
Bi 0.452 0.111 0.588
Bi 0.595 0.954 0.476
Bi 0.545 0.409 0.363
Bi 0.806 0.495 0.228
Bi 0.254 0.950 0.116
Bi 0.917 0.366 0.943
Bi 0.795 0.197 0.771
Bi 0.405 0.796 0.006
Bi 0.607 0.204 0.026
Bi 0.616 0.106 0.249
Bi 0.069 0.580 0.111
Bi 0.054 0.706 0.822
Bi 0.179 0.458 0.799
Bi 0.933 0.537 0.650
Bi 0.234 0.797 0.341
Bi 0.781 0.324 0.481
Bi 0.241 0.699 0.566
Bi 0.952 0.111 0.587
Bi 0.426 0.952 0.797
Bi 0.098 0.953 0.478
Bi 0.044 0.408 0.364
Sb 0.752 0.950 0.114
Sb 0.114 0.104 0.248
Sb 0.735 0.800 0.344
Sb 0.924 0.952 0.797
Er has 10 or 11 neighbours at 3.05–4.20 Å (uncounted ones from 4.08); Bi has 4 to 8 neighbours at 3.07–4.13 Å (uncounted ones from 3.32); Sb has 4 to 6 neighbours at 3.05–3.26 Å (uncounted ones from 3.33).

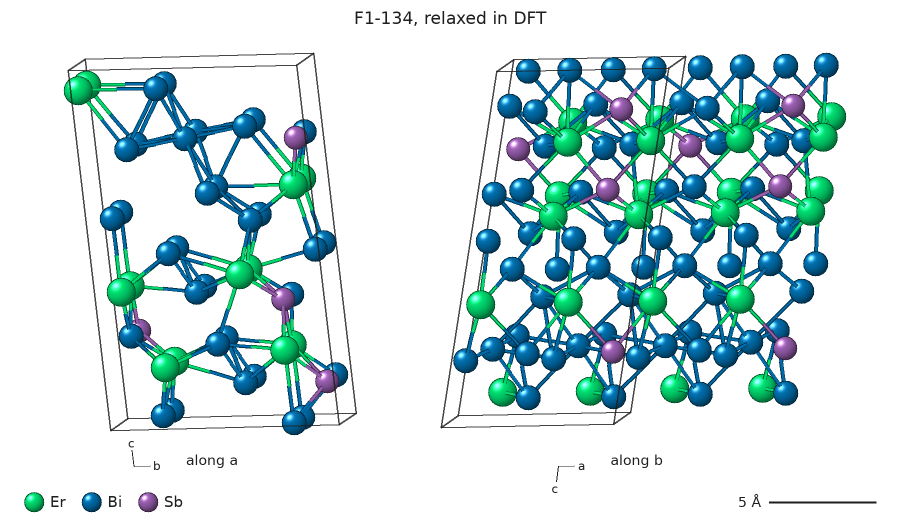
F1-134, relaxed in DFT, seen along a (left) and along b (right), with its conventional cell outlined.

Volume 30.58 Å³/atom. Energy +8.2 meV/atom above DFT's lowest, where the learned potential had +6.4 above its own lowest of these.
On the final k-mesh, 5×4×2, the largest force is 0.061 eV/Å.
It is a metal, with 0.254 states per eV and atom at the Fermi level, whose weight in the atoms' spheres is 56% Bi p, 21% Er d, 6% Bi s, 6% Sb p and 5% Er p.
The relaxation and the bands in r²SCAN+rVV10 took 27420 s on 16 CPU cores (AMD EPYC).
The density of states per eV and atom, smeared by 0.1 eV, against the energy in eV from the Fermi level. An orbital's share counts only what lies in the atoms' spheres. Energies with no states are left out. Columns: total, Er p, Er d, Bi p.
-5.4: 0.01 0.00 0.00 0.00
-5.2: 0.04 0.00 0.00 0.01
-5.0: 0.10 0.00 0.00 0.03
-4.8: 0.31 0.01 0.01 0.09
-4.6: 0.52 0.01 0.02 0.15
-4.4: 0.60 0.02 0.02 0.17
-4.2: 0.46 0.02 0.02 0.14
-4.0: 0.46 0.02 0.02 0.14
-3.8: 0.53 0.02 0.02 0.16
-3.6: 0.61 0.03 0.03 0.19
-3.4: 0.60 0.03 0.03 0.19
-3.2: 0.60 0.03 0.03 0.19
-3.0: 0.62 0.04 0.03 0.20
-2.8: 0.72 0.04 0.04 0.23
-2.6: 0.65 0.04 0.04 0.21
-2.4: 0.68 0.04 0.05 0.22
-2.2: 0.74 0.05 0.07 0.24
-2.0: 0.84 0.05 0.09 0.26
-1.8: 0.76 0.04 0.10 0.23
-1.6: 0.74 0.04 0.11 0.22
-1.4: 0.76 0.04 0.11 0.23
-1.2: 0.70 0.03 0.11 0.22
-1.0: 0.63 0.02 0.10 0.20
-0.8: 0.65 0.02 0.10 0.21
-0.6: 0.56 0.02 0.08 0.19
-0.4: 0.58 0.02 0.08 0.20
-0.2: 0.41 0.01 0.05 0.14
0.0: 0.23 0.01 0.03 0.08
0.2: 0.22 0.01 0.03 0.07
0.4: 0.31 0.01 0.05 0.10
0.6: 0.47 0.01 0.09 0.14
0.8: 0.52 0.01 0.11 0.16
1.0: 0.53 0.01 0.11 0.16
1.2: 0.52 0.01 0.10 0.16
1.4: 0.45 0.01 0.09 0.13
1.6: 0.58 0.02 0.14 0.16
1.8: 0.65 0.02 0.17 0.16
2.0: 0.68 0.02 0.20 0.16
2.2: 0.72 0.02 0.23 0.15
2.4: 0.77 0.02 0.28 0.14
2.6: 0.84 0.02 0.33 0.14
2.8: 0.83 0.03 0.33 0.13
3.0: 0.80 0.03 0.35 0.12
3.2: 0.78 0.02 0.35 0.11

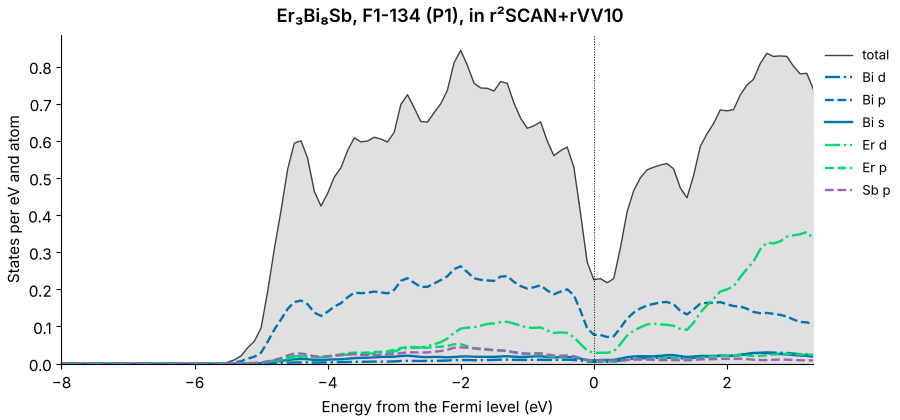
Density of states of F1-134, smeared by 0.1 eV. It is a metal. No bands along a path were calculated for this cell of 48 atoms.

F1-400, an ordering of polymorph F1, has 48 atoms in the cell that was calculated.
Its relaxation, from the learned potential's structure, with the volume in Å³/atom, the pressure in GPa, the largest force in eV/Å and the energy in meV/atom above the last step's:
30.125 +0.36 0.426 +8.70
30.731 -0.66 0.415 +7.82
30.620 -0.26 0.195 +1.34
30.553 +0.16 0.130 +0.29
30.604 +0.01 0.030 0.00
Relaxed:
P1; a 8.474, b 11.154, c 17.051, α 93.9, β 97.0, γ 112.2
Er 0.242 0.013 0.941
Er 0.429 0.268 0.171
Er 0.444 0.792 0.208
Er 0.423 0.634 0.420
Er 0.407 0.113 0.382
Er 0.608 0.891 0.655
Er 0.741 0.011 0.938
Er 0.925 0.271 0.172
Er 0.951 0.790 0.208
Er 0.922 0.634 0.420
Er 0.897 0.112 0.381
Er 0.109 0.892 0.654
Bi 0.754 0.950 0.117
Bi 0.417 0.364 0.942
Bi 0.292 0.200 0.771
Bi 0.904 0.794 0.008
Bi 0.109 0.207 0.028
Bi 0.116 0.105 0.249
Bi 0.566 0.574 0.116
Bi 0.558 0.705 0.821
Bi 0.675 0.453 0.796
Bi 0.432 0.538 0.650
Bi 0.735 0.799 0.342
Bi 0.282 0.326 0.478
Bi 0.740 0.697 0.565
Bi 0.452 0.112 0.587
Bi 0.927 0.952 0.797
Bi 0.598 0.954 0.477
Bi 0.544 0.409 0.361
Bi 0.917 0.364 0.940
Bi 0.792 0.199 0.770
Bi 0.394 0.793 0.008
Bi 0.612 0.207 0.027
Bi 0.066 0.573 0.115
Bi 0.058 0.705 0.821
Bi 0.176 0.453 0.796
Bi 0.933 0.539 0.651
Bi 0.235 0.800 0.343
Bi 0.783 0.328 0.479
Bi 0.239 0.696 0.565
Bi 0.953 0.113 0.587
Bi 0.424 0.952 0.797
Bi 0.096 0.955 0.476
Bi 0.044 0.409 0.361
Sb 0.306 0.497 0.229
Sb 0.805 0.496 0.229
Sb 0.252 0.949 0.116
Sb 0.612 0.102 0.248
Er has 10 to 12 neighbours at 3.07–4.24 Å (uncounted ones from 4.12); Bi has 4 to 8 neighbours at 3.03–4.16 Å (uncounted ones from 3.28); Sb has 5 or 6 neighbours at 3.03–3.37 Å (uncounted ones from 3.28, among them Sb).

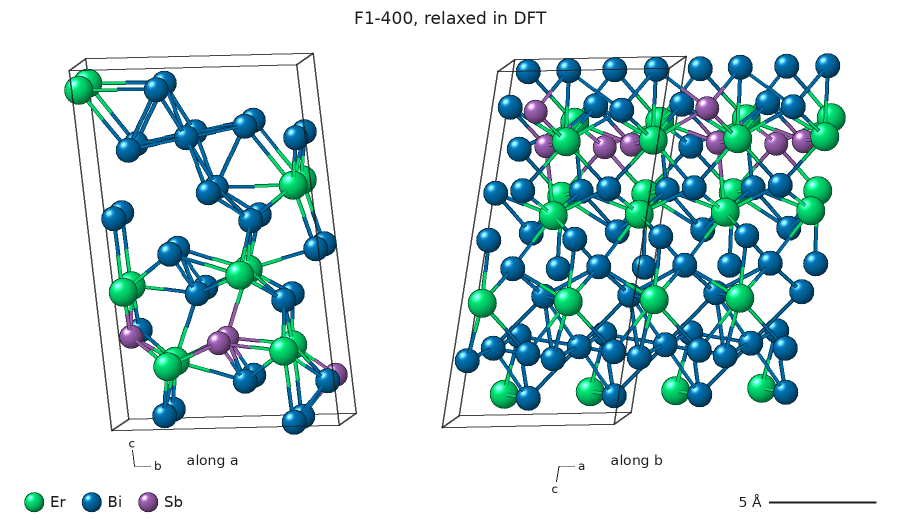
F1-400, relaxed in DFT, seen along a (left) and along b (right), with its conventional cell outlined.

Volume 30.60 Å³/atom. Energy +9.7 meV/atom above DFT's lowest, where the learned potential had +9.0 above its own lowest of these.
On the final k-mesh, 5×4×2, the largest force is 0.057 eV/Å.
It is a metal, with 0.237 states per eV and atom at the Fermi level, whose weight in the atoms' spheres is 58% Bi p, 21% Er d, 6% Bi s, 5% Er p and 4% Sb p.
The relaxation and the bands in r²SCAN+rVV10 took 31197 s on 16 CPU cores (Intel(R) Xeon(R) Processor).
The density of states per eV and atom, smeared by 0.1 eV, against the energy in eV from the Fermi level. An orbital's share counts only what lies in the atoms' spheres. Energies with no states are left out. Columns: total, Er p, Er d, Bi p.
-5.4: 0.01 0.00 0.00 0.00
-5.2: 0.05 0.00 0.00 0.02
-5.0: 0.12 0.00 0.00 0.04
-4.8: 0.32 0.01 0.01 0.09
-4.6: 0.52 0.01 0.02 0.14
-4.4: 0.59 0.02 0.02 0.17
-4.2: 0.45 0.02 0.02 0.13
-4.0: 0.48 0.02 0.02 0.14
-3.8: 0.51 0.02 0.02 0.16
-3.6: 0.60 0.03 0.02 0.19
-3.4: 0.59 0.03 0.03 0.19
-3.2: 0.62 0.03 0.03 0.19
-3.0: 0.63 0.04 0.03 0.20
-2.8: 0.71 0.04 0.04 0.22
-2.6: 0.64 0.04 0.04 0.21
-2.4: 0.69 0.05 0.05 0.22
-2.2: 0.70 0.05 0.06 0.23
-2.0: 0.84 0.05 0.09 0.27
-1.8: 0.75 0.04 0.10 0.24
-1.6: 0.77 0.04 0.11 0.24
-1.4: 0.77 0.04 0.11 0.24
-1.2: 0.69 0.03 0.11 0.22
-1.0: 0.64 0.02 0.10 0.21
-0.8: 0.66 0.02 0.10 0.22
-0.6: 0.59 0.02 0.09 0.20
-0.4: 0.56 0.02 0.08 0.20
-0.2: 0.38 0.01 0.05 0.14
0.0: 0.21 0.01 0.03 0.08
0.2: 0.21 0.01 0.03 0.07
0.4: 0.33 0.01 0.06 0.10
0.6: 0.47 0.01 0.09 0.14
0.8: 0.53 0.01 0.11 0.16
1.0: 0.54 0.01 0.11 0.16
1.2: 0.51 0.01 0.10 0.16
1.4: 0.43 0.01 0.09 0.13
1.6: 0.58 0.01 0.14 0.16
1.8: 0.66 0.02 0.18 0.16
2.0: 0.69 0.02 0.20 0.16
2.2: 0.72 0.02 0.23 0.15
2.4: 0.77 0.02 0.28 0.14
2.6: 0.85 0.02 0.34 0.13
2.8: 0.83 0.03 0.33 0.12
3.0: 0.81 0.03 0.35 0.12
3.2: 0.78 0.02 0.35 0.11

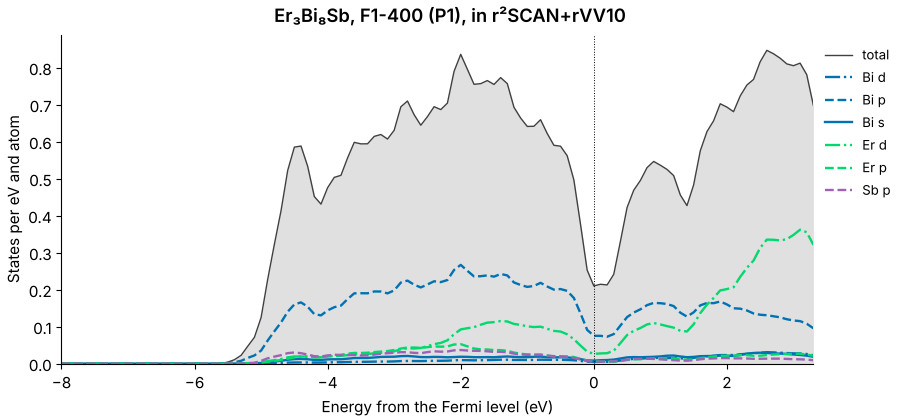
Density of states of F1-400, smeared by 0.1 eV. It is a metal. No bands along a path were calculated for this cell of 48 atoms.

F1-9, an ordering of polymorph F1, has 48 atoms in the cell that was calculated.
Its relaxation, from the learned potential's structure, with the volume in Å³/atom, the pressure in GPa, the largest force in eV/Å and the energy in meV/atom above the last step's:
30.116 +0.47 0.203 +5.22
30.722 -0.58 0.196 +4.10
30.681 -0.27 0.124 +0.69
30.594 +0.10 0.075 +0.15
30.594 +0.20 0.083 +0.14
31.210 -0.81 0.086 +1.67
30.654 -0.04 0.038 +0.08
30.614 +0.05 0.021 0.00
Relaxed:
P1; a 8.484, b 11.156, c 17.032, α 93.8, β 97.1, γ 112.2
Er 0.242 0.013 0.937
Er 0.424 0.268 0.173
Er 0.445 0.792 0.212
Er 0.419 0.634 0.420
Er 0.399 0.108 0.378
Er 0.609 0.892 0.655
Er 0.741 0.012 0.938
Er 0.930 0.267 0.172
Er 0.954 0.794 0.211
Er 0.926 0.635 0.422
Er 0.899 0.110 0.379
Er 0.108 0.891 0.655
Bi 0.752 0.948 0.116
Bi 0.418 0.365 0.942
Bi 0.292 0.200 0.771
Bi 0.898 0.791 0.006
Bi 0.109 0.206 0.027
Bi 0.564 0.577 0.115
Bi 0.559 0.705 0.821
Bi 0.675 0.453 0.796
Bi 0.432 0.537 0.650
Bi 0.734 0.797 0.343
Bi 0.281 0.322 0.480
Bi 0.739 0.696 0.565
Bi 0.452 0.113 0.587
Bi 0.925 0.953 0.796
Bi 0.596 0.954 0.476
Bi 0.543 0.408 0.363
Bi 0.806 0.495 0.230
Bi 0.253 0.950 0.115
Bi 0.917 0.364 0.941
Bi 0.793 0.200 0.771
Bi 0.398 0.792 0.005
Bi 0.611 0.207 0.028
Bi 0.070 0.576 0.114
Bi 0.058 0.705 0.821
Bi 0.176 0.454 0.797
Bi 0.931 0.538 0.650
Bi 0.780 0.324 0.479
Bi 0.241 0.697 0.566
Bi 0.952 0.112 0.586
Bi 0.426 0.953 0.796
Bi 0.097 0.954 0.476
Bi 0.046 0.408 0.363
Sb 0.305 0.496 0.229
Sb 0.113 0.103 0.248
Sb 0.614 0.104 0.248
Sb 0.235 0.799 0.344
Er has 10 to 12 neighbours at 3.06–4.25 Å (uncounted ones from 4.10); Bi has 4 to 8 neighbours at 3.03–4.15 Å (uncounted ones from 3.30); Sb has 5 or 6 neighbours at 3.03–3.37 Å (uncounted ones from 3.30).

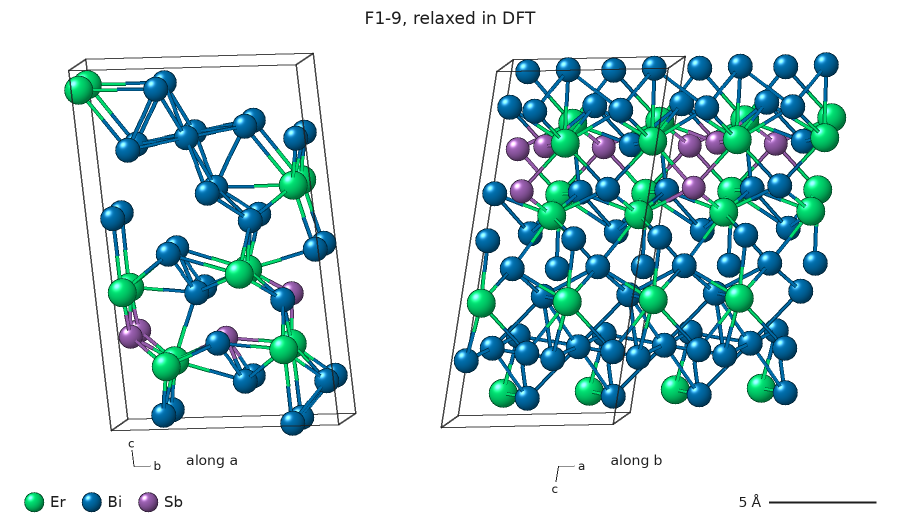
F1-9, relaxed in DFT, seen along a (left) and along b (right), with its conventional cell outlined.

Volume 30.61 Å³/atom. Energy +3.2 meV/atom above DFT's lowest, where the learned potential had +2.8 above its own lowest of these.
On the final k-mesh, 5×4×2, the largest force is 0.052 eV/Å.
It is a metal, with 0.242 states per eV and atom at the Fermi level, whose weight in the atoms' spheres is 56% Bi p, 21% Er d, 7% Bi s, 6% Sb p and 4% Er p.
The relaxation and the bands in r²SCAN+rVV10 took 29637 s on 16 CPU cores (Intel(R) Xeon(R) Processor), not counting earlier runs of it.
The density of states per eV and atom, smeared by 0.1 eV, against the energy in eV from the Fermi level. An orbital's share counts only what lies in the atoms' spheres. Energies with no states are left out. Columns: total, Er p, Er d, Bi p.
-5.4: 0.01 0.00 0.00 0.00
-5.2: 0.05 0.00 0.00 0.02
-5.0: 0.10 0.00 0.00 0.03
-4.8: 0.31 0.01 0.01 0.09
-4.6: 0.51 0.01 0.02 0.14
-4.4: 0.60 0.02 0.02 0.17
-4.2: 0.47 0.02 0.02 0.14
-4.0: 0.46 0.02 0.02 0.14
-3.8: 0.53 0.02 0.02 0.17
-3.6: 0.61 0.03 0.03 0.20
-3.4: 0.59 0.03 0.03 0.19
-3.2: 0.61 0.03 0.03 0.20
-3.0: 0.62 0.04 0.03 0.20
-2.8: 0.72 0.04 0.04 0.23
-2.6: 0.65 0.04 0.04 0.21
-2.4: 0.69 0.05 0.05 0.22
-2.2: 0.73 0.05 0.07 0.23
-2.0: 0.85 0.05 0.10 0.26
-1.8: 0.77 0.04 0.10 0.23
-1.6: 0.76 0.04 0.11 0.22
-1.4: 0.77 0.04 0.11 0.23
-1.2: 0.68 0.03 0.10 0.21
-1.0: 0.64 0.02 0.10 0.20
-0.8: 0.65 0.02 0.10 0.21
-0.6: 0.57 0.02 0.08 0.18
-0.4: 0.58 0.02 0.08 0.20
-0.2: 0.39 0.01 0.05 0.13
0.0: 0.22 0.01 0.03 0.08
0.2: 0.21 0.00 0.03 0.07
0.4: 0.29 0.01 0.05 0.09
0.6: 0.46 0.01 0.09 0.14
0.8: 0.54 0.01 0.11 0.16
1.0: 0.55 0.01 0.11 0.17
1.2: 0.52 0.01 0.10 0.16
1.4: 0.43 0.01 0.09 0.13
1.6: 0.58 0.01 0.14 0.16
1.8: 0.66 0.02 0.18 0.17
2.0: 0.68 0.02 0.20 0.16
2.2: 0.74 0.02 0.24 0.16
2.4: 0.78 0.02 0.28 0.14
2.6: 0.83 0.02 0.32 0.14
2.8: 0.85 0.03 0.33 0.13
3.0: 0.81 0.03 0.35 0.12
3.2: 0.77 0.02 0.35 0.11

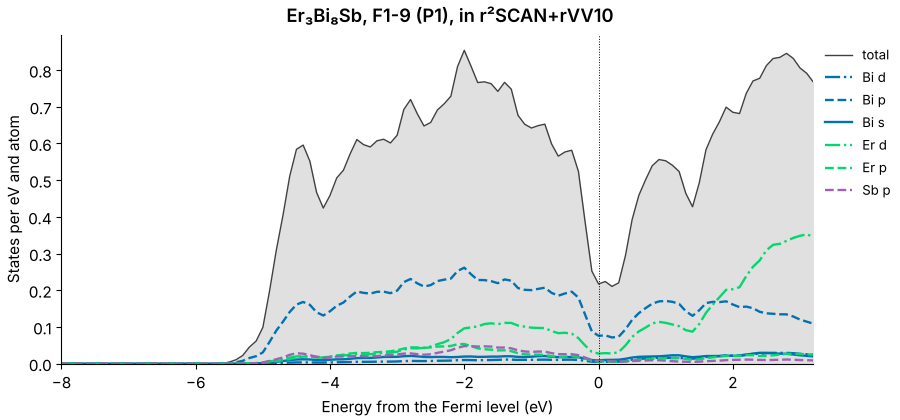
Density of states of F1-9, smeared by 0.1 eV. It is a metal. No bands along a path were calculated for this cell of 48 atoms.
